# Infrared spectrum and reflectivity: BaSrV3PbO9, polymorph F1 (part 1 of 2)

The nominal charges in BaSrV3PbO9 are Ba +2, Sr +2, V +4, Pb +2 and O -2.

Polymorph F1 of BaSrV3PbO9 has several orderings, and each that is calculated stands for those nearest to it. At 300 K, ordering F1-79 (P1) stands for 63% and ordering F1-491 (P1) stands for 17% of the polymorph. Orderings that stand for the other 20% weren't taken further.

## Ordering F1-79 (P1)

### The lines

A vibration absorbs infrared light if it moves charge. Its dipole p is the sum over the atoms of the Born charge times the mass-weighted eigenvector over the root of the mass. The modes are from r²SCAN+rVV10 with a Hubbard U of 5.06 eV on V and the Born charges from HSE06, both in our DFT code. A line's strength, averaged over directions, is 974.88 |p|² in km/mol of cells, with p in e/√amu. For the strongest, at 234 cm⁻¹ (A), that is 974.88 × 12.48168 = 12168.1 km/mol, or 3042.0 for each of the cell's 4 formula units.

The log of the vibrations tells of the spins and the U.

| cm⁻¹ | µm | Symmetry | Strength (km/mol per formula unit) | Share of all (%) | Share along x, y, z (%) | Kinetic energy and motion |
| --- | --- | --- | --- | --- | --- | --- |
| 20.4 | 489.9 | A | 15.5 | 0.1 | 15 53 32 | Pb 91% |
| 23.4 | 428.2 | A | 430 | 1.5 | 39 61 0 | Pb 81% |
| 34.4 | 290.8 | A | 112 | 0.4 | 96 4 0 | Pb 82% |
| 38.0 | 263.4 | A | 100 | 0.3 | 8 87 5 | Pb 86% |
| 40.6 | 246.3 | A | 30.2 | 0.1 | 0 97 2 | Pb 88% |
| 42.1 | 237.5 | A | 59.3 | 0.2 | 82 18 0 | Pb 81% |
| 46.4 | 215.4 | A | 86.2 | 0.3 | 74 25 1 | Pb 72%, O 15% |
| 50.2 | 199.4 | A | 19.9 | 0.1 | 38 0 62 | O 79%, Pb 16% |
| 52.3 | 191.2 | A | 467 | 1.6 | 42 58 0 | Pb 65%, O 17% |
| 62.2 | 160.6 | A | 62.3 | 0.2 | 3 1 97 | Pb 23%, Ba 22%, O 22% |
| 62.6 | 159.6 | A | 23.5 | 0.1 | 63 21 16 | O 28%, Ba 22%, Sr 21% |
| 65.9 | 151.7 | A | 86.6 | 0.3 | 11 7 82 | Pb 55% |
| 69.4 | 144.2 | A | 12.1 | 0.0 | 18 0 82 | Pb 80% |
| 73.5 | 136.0 | A | 3.85 | 0.0 | 94 1 4 | O 66% |
| 76.8 | 130.2 | A | 72.5 | 0.2 | 2 1 97 | Pb 80% |
| 78.5 | 127.4 | A | 109 | 0.4 | 1 0 99 | Pb 74% |
| 79.3 | 126.1 | A | 0.476 | 0.0 | 20 70 9 | O 34%, Ba 22%, V 18% |
| 83.9 | 119.2 | A | 5.48 | 0.0 | 43 32 26 | O 55% |
| 90.4 | 110.6 | A | 24.4 | 0.1 | 63 10 27 | O 79% |
| 93.7 | 106.7 | A | 12.1 | 0.0 | 0 1 99 | O 45%, Ba 35% |
| 99.7 | 100.3 | A | 1.90 | 0.0 | 19 18 63 | O 42%, Sr 28% |
| 103.9 | 96.3 | A | 216 | 0.7 | 66 34 0 | Ba 45%, Sr 26%, V 16% |
| 104.8 | 95.4 | A | 56.8 | 0.2 | 17 83 0 | Ba 37%, O 24%, Sr 24% |
| 105.7 | 94.6 | A | 44.4 | 0.2 | 54 46 0 | O 61%, Ba 16% |
| 108.8 | 91.9 | A | 10.6 | 0.0 | 60 40 0 | Sr 62% |
| 110.2 | 90.7 | A | 51.0 | 0.2 | 0 96 4 | Sr 44%, Ba 31% |
| 111.5 | 89.7 | A | 14.5 | 0.0 | 8 39 52 | O 39%, Ba 25%, Sr 22% |
| 113.1 | 88.4 | A | 80.0 | 0.3 | 4 96 0 | Sr 41%, Ba 27%, O 18% |
| 115.0 | 86.9 | A | 13.9 | 0.0 | 40 60 0 | Sr 63%, Ba 29% |
| 123.5 | 81.0 | A | 505 | 1.7 | 24 76 0 | Ba 32%, Sr 26%, O 23% |
| 126.5 | 79.1 | A | 40.3 | 0.1 | 52 21 27 | Ba 63%, O 30% |
| 128.5 | 77.8 | A | 66.5 | 0.2 | 100 0 0 | Sr 48%, O 25%, Ba 21% |
| 130.3 | 76.8 | A | 24.4 | 0.1 | 43 56 0 | O 56%, Sr 21%, Ba 20% |
| 131.6 | 76.0 | A | 161 | 0.5 | 29 71 0 | O 57%, Ba 23% |
| 133.3 | 75.0 | A | 48.0 | 0.2 | 67 30 3 | Sr 51%, O 37% |
| 133.5 | 74.9 | A | 35.0 | 0.1 | 82 16 2 | Ba 74% |
| 134.9 | 74.1 | A | 58.0 | 0.2 | 28 2 70 | Sr 78% |
| 135.1 | 74.0 | A | 32.2 | 0.1 | 71 22 7 | O 44%, Sr 41% |
| 138.1 | 72.4 | A | 263 | 0.9 | 99 1 0 | O 48%, Ba 26% |
| 141.5 | 70.7 | A | 3.87 | 0.0 | 32 40 28 | Ba 44%, O 28%, Sr 22% |
| 141.9 | 70.5 | A | 163 | 0.6 | 71 26 3 | O 61%, Ba 16% |
| 146.6 | 68.2 | A | 651 | 2.2 | 0 100 0 | O 42%, Sr 21%, Ba 20% |
| 147.8 | 67.7 | A | 255 | 0.9 | 2 97 1 | O 42%, Sr 25%, Ba 21% |
| 149.5 | 66.9 | A | 42.3 | 0.1 | 67 25 8 | Ba 40%, Sr 38%, O 17% |
| 150.8 | 66.3 | A | 745 | 2.5 | 99 0 0 | O 44%, Ba 25%, Sr 22% |
| 154.5 | 64.7 | A | 195 | 0.7 | 8 92 0 | V 48%, O 22%, Sr 17% |
| 156.3 | 64.0 | A | 298 | 1.0 | 91 1 8 | O 34%, V 27%, Sr 25% |
| 158.4 | 63.1 | A | 159 | 0.5 | 81 12 7 | O 59%, V 16% |
| 160.8 | 62.2 | A | 865 | 2.9 | 3 0 97 | Sr 31%, O 30%, Ba 24% |
| 162.8 | 61.4 | A | 87.7 | 0.3 | 60 0 40 | O 32%, Sr 29%, V 23% |
| 163.7 | 61.1 | A | 129 | 0.4 | 45 7 48 | V 42%, O 35% |
| 166.2 | 60.2 | A | 55.9 | 0.2 | 61 8 31 | Sr 50%, O 21% |
| 166.6 | 60.0 | A | 62.5 | 0.2 | 34 60 6 | V 45%, O 31% |
| 170.8 | 58.6 | A | 51.1 | 0.2 | 92 0 8 | V 68%, O 22% |
| 174.4 | 57.4 | A | 356 | 1.2 | 0 100 0 | V 47%, O 43% |
| 176.6 | 56.6 | A | 10.3 | 0.0 | 15 85 0 | O 49%, V 34% |
| 176.9 | 56.5 | A | 1.55 | 0.0 | 5 95 0 | V 42%, O 34%, Ba 22% |
| 180.2 | 55.5 | A | 217 | 0.7 | 93 7 0 | O 46%, V 43% |
| 184.7 | 54.2 | A | 4.97 | 0.0 | 27 1 72 | O 71%, V 20% |
| 187.5 | 53.3 | A | 7.26 | 0.0 | 12 88 0 | O 54%, V 27%, Ba 17% |
| 190.0 | 52.6 | A | 6.94 | 0.0 | 6 24 70 | O 42%, V 37% |
| 194.3 | 51.5 | A | 784 | 2.7 | 28 72 0 | V 48%, O 46% |
| 198.9 | 50.3 | A | 101 | 0.3 | 6 92 2 | V 77%, O 18% |
| 202.0 | 49.5 | A | 278 | 0.9 | 8 42 50 | V 50%, O 31% |
| 202.8 | 49.3 | A | 233 | 0.8 | 21 57 22 | V 50%, O 38%; stretches V–O |
| 207.5 | 48.2 | A | 769 | 2.6 | 99 1 0 | O 57%, V 36%; stretches V–O |
| 215.6 | 46.4 | A | 241 | 0.8 | 8 92 0 | O 69%, V 28% |
| 219.3 | 45.6 | A | 225 | 0.8 | 12 88 0 | O 62%, V 34%; stretches V–O |
| 227.2 | 44.0 | A | 1298 | 4.4 | 62 38 0 | O 72%, V 25% |
| 230.7 | 43.3 | A | 188 | 0.6 | 12 0 88 | O 78%, V 19% |
| 234.4 | 42.7 | A | 3042 | 10.3 | 0 1 99 | V 58%, O 38%; stretches V–O |
| 240.6 | 41.6 | A | 934 | 3.2 | 64 1 35 | O 73%, V 25% |
| 243.1 | 41.1 | A | 1363 | 4.6 | 17 50 33 | O 58%, V 39% |
| 246.2 | 40.6 | A | 845 | 2.9 | 0 37 63 | O 52%, V 44% |
| 249.6 | 40.1 | A | 21.3 | 0.1 | 1 48 51 | O 83%, V 16% |
| 255.5 | 39.1 | A | 186 | 0.6 | 1 1 99 | V 55%, O 41% |
| 257.6 | 38.8 | A | 757 | 2.6 | 1 2 97 | V 66%, O 33% |
| 263.9 | 37.9 | A | 346 | 1.2 | 0 0 100 | V 85%, O 15% |
| 269.7 | 37.1 | A | 81.0 | 0.3 | 98 1 1 | O 82%, V 16% |
| 273.8 | 36.5 | A | 111 | 0.4 | 0 3 97 | O 56%, V 43% |
| 274.2 | 36.5 | A | 61.1 | 0.2 | 40 12 48 | O 74%, V 25% |
| 279.4 | 35.8 | A | 21.2 | 0.1 | 55 45 0 | O 93% |
| 283.4 | 35.3 | A | 5.15 | 0.0 | 20 73 7 | O 82%, V 18% |
| 290.4 | 34.4 | A | 525 | 1.8 | 11 89 0 | O 84%, V 15% |
| 291.0 | 34.4 | A | 67.0 | 0.2 | 56 34 9 | O 87% |
| 291.5 | 34.3 | A | 256 | 0.9 | 44 55 1 | O 85% |
| 294.9 | 33.9 | A | 19.4 | 0.1 | 43 50 7 | O 92% |
| 295.8 | 33.8 | A | 8.55 | 0.0 | 63 35 2 | O 86% |
| 297.2 | 33.6 | A | 41.9 | 0.1 | 4 96 0 | O 57%, V 42%; stretches V–O |
| 299.4 | 33.4 | A | 524 | 1.8 | 82 18 0 | O 86% |
| 302.2 | 33.1 | A | 184 | 0.6 | 13 87 0 | O 88% |
| 303.6 | 32.9 | A | 37.8 | 0.1 | 14 82 4 | O 93% |
| 306.3 | 32.6 | A | 5.02 | 0.0 | 46 51 3 | O 92% |
| 308.2 | 32.4 | A | 671 | 2.3 | 55 45 0 | O 82%, V 18% |
| 308.7 | 32.4 | A | 45.2 | 0.2 | 75 25 0 | O 92% |
| 313.0 | 32.0 | A | 10.0 | 0.0 | 97 3 1 | O 94% |
| 314.8 | 31.8 | A | 28.0 | 0.1 | 47 36 18 | O 95% |
| 317.2 | 31.5 | A | 152 | 0.5 | 53 47 0 | O 79%, V 21% |
| 317.6 | 31.5 | A | 84.8 | 0.3 | 63 37 0 | O 91% |
| 318.5 | 31.4 | A | 43.3 | 0.1 | 6 91 3 | O 93% |
| 322.0 | 31.1 | A | 229 | 0.8 | 56 44 0 | O 74%, V 25% |
| 323.8 | 30.9 | A | 41.4 | 0.1 | 53 47 0 | O 96% |
| 326.2 | 30.7 | A | 29.8 | 0.1 | 3 96 1 | O 96% |
| 332.9 | 30.0 | A | 20.3 | 0.1 | 73 25 2 | O 97% |
| 338.8 | 29.5 | A | 9.27 | 0.0 | 100 0 0 | O 94% |
| 342.1 | 29.2 | A | 13.9 | 0.0 | 2 0 98 | V 85% |
| 351.6 | 28.4 | A | 24.0 | 0.1 | 33 58 9 | O 73%, V 26% |
| 355.0 | 28.2 | A | 2.70 | 0.0 | 77 17 6 | O 78%, V 21% |
| 358.5 | 27.9 | A | 37.3 | 0.1 | 86 12 2 | O 79%, V 20% |
| 361.7 | 27.6 | A | 37.3 | 0.1 | 1 0 98 | V 87% |
| 362.5 | 27.6 | A | 63.5 | 0.2 | 9 89 2 | O 77%, V 22% |
| 373.5 | 26.8 | A | 23.7 | 0.1 | 68 32 1 | O 52%, V 48% |
| 377.9 | 26.5 | A | 5.02 | 0.0 | 11 71 18 | O 56%, V 43% |
| 382.5 | 26.1 | A | 46.2 | 0.2 | 55 44 1 | O 55%, V 44% |
| 386.4 | 25.9 | A | 43.7 | 0.1 | 68 31 0 | V 53%, O 47% |
| 388.6 | 25.7 | A | 2.03 | 0.0 | 34 20 46 | O 55%, V 44% |
| 395.4 | 25.3 | A | 0.672 | 0.0 | 1 1 98 | O 55%, V 45% |
| 397.0 | 25.2 | A | 7.83 | 0.0 | 80 19 2 | V 56%, O 44% |
| 402.0 | 24.9 | A | 32.3 | 0.1 | 26 24 51 | O 71%, V 28% |
| 402.3 | 24.9 | A | 46.0 | 0.2 | 55 18 27 | O 80%, V 19% |
| 403.5 | 24.8 | A | 14.3 | 0.0 | 38 2 61 | O 65%, V 34% |
| 404.8 | 24.7 | A | 8.39 | 0.0 | 84 13 4 | O 53%, V 46% |
| 407.7 | 24.5 | A | 85.0 | 0.3 | 63 37 0 | O 62%, V 37% |
| 409.9 | 24.4 | A | 17.3 | 0.1 | 57 6 37 | O 95% |
| 413.7 | 24.2 | A | 21.6 | 0.1 | 36 62 1 | O 75%, V 24% |
| 416.7 | 24.0 | A | 46.0 | 0.2 | 9 91 0 | O 66%, V 34% |
| 417.6 | 23.9 | A | 1.86 | 0.0 | 1 0 99 | O 98% |
| 423.5 | 23.6 | A | 8.27 | 0.0 | 56 44 0 | V 53%, O 45% |
| 424.1 | 23.6 | A | 1.01 | 0.0 | 16 27 57 | O 50%, V 48% |
| 424.9 | 23.5 | A | 0.813 | 0.0 | 19 37 44 | V 52%, O 45% |
| 429.7 | 23.3 | A | 1.95 | 0.0 | 5 1 95 | O 96% |
| 430.6 | 23.2 | A | 12.4 | 0.0 | 1 4 96 | O 86%; stretches V–O |
| 433.0 | 23.1 | A | 1.85 | 0.0 | 82 10 8 | V 60%, O 38% |
| 441.2 | 22.7 | A | 2.52 | 0.0 | 5 11 84 | O 78%, V 21% |
| 443.4 | 22.6 | A | 0.524 | 0.0 | 1 94 4 | O 76%, V 23% |
| 444.5 | 22.5 | A | 3.81 | 0.0 | 7 3 90 | O 89%; stretches V–O |
| 452.1 | 22.1 | A | 2.25 | 0.0 | 7 93 0 | O 50%, V 48% |
| 454.2 | 22.0 | A | 2.96 | 0.0 | 4 2 95 | O 96% |
| 460.5 | 21.7 | A | 2.84 | 0.0 | 12 81 7 | O 86%; stretches V–O |
| 468.9 | 21.3 | A | 6.68 | 0.0 | 22 61 17 | O 85% |
| 469.6 | 21.3 | A | 9.08 | 0.0 | 30 70 0 | O 84%, V 16%; stretches V–O |
| 477.1 | 21.0 | A | 39.8 | 0.1 | 26 66 8 | O 90%; stretches V–O |
| 489.7 | 20.4 | A | 70.8 | 0.2 | 0 2 97 | O 89%; stretches V–O |
| 501.2 | 20.0 | A | 132 | 0.4 | 1 40 59 | O 92%; stretches V–O |
| 506.4 | 19.7 | A | 7.66 | 0.0 | 100 0 0 | O 88%; stretches V–O |
| 511.2 | 19.6 | A | 113 | 0.4 | 40 59 1 | O 88%; stretches V–O |
| 512.2 | 19.5 | A | 43.8 | 0.1 | 15 85 0 | O 78%, V 22%; stretches V–O |
| 513.0 | 19.5 | A | 34.9 | 0.1 | 0 28 72 | O 88%; stretches V–O |
| 517.1 | 19.3 | A | 353 | 1.2 | 22 4 74 | O 92%; stretches V–O |
| 519.4 | 19.3 | A | 190 | 0.6 | 28 13 59 | O 95%; stretches V–O |
| 521.3 | 19.2 | A | 241 | 0.8 | 55 24 21 | O 93%; stretches V–O |
| 522.2 | 19.2 | A | 540 | 1.8 | 80 11 9 | O 96%; stretches V–O |
| 526.2 | 19.0 | A | 730 | 2.5 | 1 96 3 | O 90%; stretches V–O |
| 526.8 | 19.0 | A | 459 | 1.6 | 1 9 89 | O 96%; stretches V–O |
| 528.1 | 18.9 | A | 585 | 2.0 | 3 0 97 | O 90%; stretches V–O |
| 529.2 | 18.9 | A | 553 | 1.9 | 98 1 1 | O 86%; stretches V–O |
| 539.3 | 18.5 | A | 27.4 | 0.1 | 6 51 43 | O 87%; stretches V–O |
| 540.6 | 18.5 | A | 117 | 0.4 | 8 91 1 | O 86%; stretches V–O |
| 542.1 | 18.4 | A | 129 | 0.4 | 83 17 0 | O 84%, V 16%; stretches V–O |
| 544.8 | 18.4 | A | 304 | 1.0 | 48 52 1 | O 84%, V 16%; stretches V–O |
| 549.7 | 18.2 | A | 37.9 | 0.1 | 36 1 63 | O 89%; stretches V–O |
| 553.3 | 18.1 | A | 473 | 1.6 | 41 58 1 | O 95%; stretches V–O |
| 556.5 | 18.0 | A | 181 | 0.6 | 80 20 0 | O 79%, V 21%; stretches V–O |
| 558.8 | 17.9 | A | 401 | 1.4 | 18 79 3 | O 84%, V 16%; stretches V–O |
| 561.0 | 17.8 | A | 76.7 | 0.3 | 66 34 0 | O 85%, V 15%; stretches V–O |
| 572.7 | 17.5 | A | 19.6 | 0.1 | 63 37 1 | O 88%; stretches V–O |
| 679.4 | 14.7 | A | 35.9 | 0.1 | 0 0 100 | O 87%; stretches V–O |
| 692.3 | 14.4 | A | 0.113 | 0.0 | 3 24 73 | O 88%; stretches V–O |
| 729.9 | 13.7 | A | 140 | 0.5 | 0 0 100 | O 92%; stretches V–O |
| 751.2 | 13.3 | A | 0.962 | 0.0 | 6 5 88 | O 89%; stretches V–O |
| 764.8 | 13.1 | A | 7.97 | 0.0 | 28 1 71 | O 99%; stretches V–O |
| 772.3 | 12.9 | A | 2.42 | 0.0 | 23 40 37 | O 99%; stretches V–O |
| 775.6 | 12.9 | A | 20.9 | 0.1 | 0 0 99 | O 96%; stretches V–O |
| 785.1 | 12.7 | A | 41.4 | 0.1 | 0 1 99 | O 94%; stretches V–O |
| 793.6 | 12.6 | A | 5.66 | 0.0 | 10 31 59 | O 98%; stretches V–O |
| 800.3 | 12.5 | A | 1.27 | 0.0 | 80 18 1 | O 97%; stretches V–O |
| 817.2 | 12.2 | A | 1.61 | 0.0 | 4 14 83 | O 99%; stretches V–O |

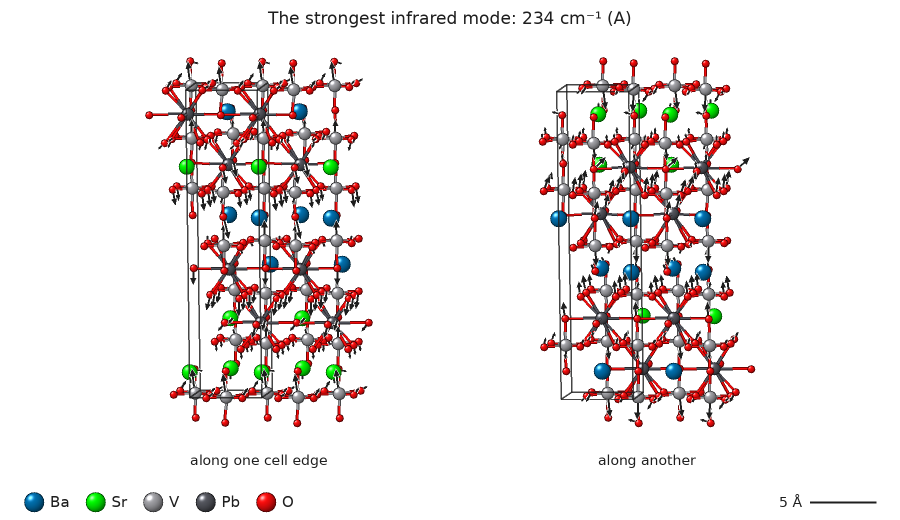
The strongest infrared mode of ordering F1-79 (P1), at 234 cm⁻¹ (A). Its kinetic energy and motion: V 58%, O 38%; stretches V–O. The arrows give the atoms' displacements, much enlarged and seen along two edges of the cell. Those under 15% of the largest are left out.

### The spectrum

A line's oscillator tensor is S(αβ) = 4π(e²/4πε₀) p(α) p(β)/V, with e²/4πε₀ = 14.400 eV Å and V = 717.78 Å³, times 521.47² to put it in cm⁻². With ε∞, from the permittivity's run, in the last row:

| cm⁻¹ | S xx | yy | zz | yz | xz | xy |
| --- | --- | --- | --- | --- | --- | --- |
| 20.4 | 664 | 2304 | 1378 | -1782 | 957 | -1237 |
| 23.4 | 47209 | 73263 | 385 | -5310 | 4263 | -58811 |
| 34.4 | 30188 | 1214 | 96 | 342 | 1706 | 6053 |
| 38.0 | 2150 | 24571 | 1449 | -5968 | 1765 | -7269 |
| 40.6 | 18 | 8267 | 204 | -1300 | 60 | -383 |
| 42.1 | 13746 | 2919 | 5 | 122 | -265 | -6334 |
| 46.4 | 18015 | 5957 | 283 | -1297 | 2256 | -10359 |
| 50.2 | 2104 | 24 | 3459 | -286 | 2698 | -223 |
| 52.3 | 55186 | 76212 | 76 | -2413 | -2053 | 64852 |
| 62.2 | 494 | 101 | 16923 | -1307 | 2891 | -223 |
| 62.6 | 4192 | 1376 | 1055 | 1205 | 2103 | 2402 |
| 65.9 | 2582 | 1728 | 20050 | 5886 | -7195 | -2112 |
| 69.4 | 621 | 5 | 2790 | 113 | -1316 | -53 |
| 73.5 | 1023 | 15 | 46 | -26 | 218 | -122 |
| 76.8 | 454 | 176 | 19774 | 1867 | -2997 | -283 |
| 78.5 | 452 | 5 | 30339 | -375 | -3703 | 46 |
| 79.3 | 27 | 94 | 13 | -34 | -18 | 50 |
| 83.9 | 656 | 491 | 395 | -441 | 509 | -568 |
| 90.4 | 4318 | 718 | 1829 | -1146 | -2810 | 1760 |
| 93.7 | 0 | 31 | 3379 | -325 | -22 | 2 |
| 99.7 | 102 | 95 | 336 | -179 | -186 | 99 |
| 103.9 | 39739 | 20920 | 1 | 112 | 154 | 28833 |
| 104.8 | 2769 | 13215 | 0 | 21 | -9 | -6049 |
| 105.7 | 6722 | 5738 | 42 | 488 | -528 | -6211 |
| 108.8 | 1782 | 1207 | 0 | -6 | 8 | -1467 |
| 110.2 | 71 | 13752 | 530 | -2699 | 194 | -990 |
| 111.5 | 334 | 1603 | 2127 | 1847 | -843 | -732 |
| 113.1 | 923 | 21592 | 1 | 172 | 36 | 4464 |
| 115.0 | 1551 | 2336 | 14 | -178 | -145 | 1903 |
| 123.5 | 33492 | 108356 | 226 | -4944 | -2749 | 60242 |
| 126.5 | 5861 | 2374 | 3092 | 2709 | 4257 | 3730 |
| 128.5 | 18649 | 47 | 0 | 0 | -8 | -936 |
| 130.3 | 2971 | 3846 | 34 | 361 | 317 | 3380 |
| 131.6 | 13172 | 32080 | 18 | -751 | -481 | 20556 |
| 133.3 | 9099 | 4026 | 367 | -1216 | 1828 | -6052 |
| 133.5 | 8022 | 1610 | 203 | -572 | 1278 | -3594 |
| 134.9 | 4508 | 374 | 11431 | -2068 | -7179 | 1299 |
| 135.1 | 6418 | 1962 | 666 | 1143 | 2068 | 3549 |
| 138.1 | 73192 | 571 | 267 | -391 | -4424 | 6464 |
| 141.5 | 349 | 432 | 307 | -364 | 327 | -388 |
| 141.9 | 32650 | 11971 | 1197 | 3786 | 6252 | 19770 |
| 146.6 | 361 | 182697 | 5 | 962 | 43 | 8116 |
| 147.8 | 1431 | 70056 | 366 | 5065 | 724 | 10013 |
| 149.5 | 8015 | 2931 | 954 | 1672 | -2765 | -4846 |
| 150.8 | 207868 | 823 | 750 | -786 | -12490 | 13076 |
| 154.5 | 4477 | 50288 | 0 | -142 | 42 | -15005 |
| 156.3 | 76133 | 764 | 6919 | -2299 | 22951 | -7627 |
| 158.4 | 36130 | 5232 | 3223 | 4107 | 10791 | 13749 |
| 160.8 | 8050 | 407 | 234906 | -9779 | -43486 | 1810 |
| 162.8 | 14714 | 0 | 9954 | -52 | -12102 | 63 |
| 163.7 | 16290 | 2595 | 17375 | 6715 | 16824 | 6502 |
| 166.2 | 9557 | 1295 | 4872 | 2511 | 6823 | 3518 |
| 166.6 | 6035 | 10492 | 1062 | -3338 | -2532 | 7958 |
| 170.8 | 13224 | 53 | 1109 | 242 | 3829 | 837 |
| 174.4 | 181 | 99902 | 9 | -934 | 40 | -4258 |
| 176.6 | 421 | 2462 | 5 | -112 | 46 | -1018 |
| 176.9 | 22 | 414 | 1 | -24 | 5 | -95 |
| 180.2 | 56700 | 4106 | 160 | -812 | -3016 | 15259 |
| 184.7 | 374 | 16 | 1008 | 128 | 614 | 78 |
| 187.5 | 244 | 1797 | 2 | 59 | -22 | -662 |
| 190.0 | 118 | 469 | 1365 | 800 | -401 | -235 |
| 194.3 | 61351 | 158793 | 405 | 8017 | -4983 | -98702 |
| 198.9 | 1661 | 26161 | 606 | -3982 | 1004 | -6593 |
| 202.0 | 6427 | 32829 | 39030 | 35795 | -15838 | -14525 |
| 202.8 | 13735 | 37565 | 14198 | -23094 | 13964 | -22714 |
| 207.5 | 214726 | 1641 | 44 | 269 | 3082 | 18772 |
| 215.6 | 5273 | 62287 | 151 | -3070 | -893 | 18123 |
| 219.3 | 7896 | 55394 | 13 | -851 | 321 | -20914 |
| 227.2 | 227408 | 137154 | 517 | -8421 | 10843 | -176606 |
| 230.7 | 6381 | 78 | 46557 | -1908 | -17236 | 706 |
| 234.4 | 145 | 4735 | 850790 | -63470 | -11092 | 828 |
| 240.6 | 167303 | 2210 | 93296 | -14358 | 124935 | -19227 |
| 243.1 | 64461 | 192438 | 126605 | 156088 | -90339 | -111377 |
| 246.2 | 306 | 86935 | 150364 | -114332 | 6787 | -5160 |
| 249.6 | 46 | 2869 | 3073 | 2969 | 377 | 365 |
| 255.5 | 413 | 355 | 51462 | 4276 | 4613 | 383 |
| 257.6 | 2998 | 3540 | 206497 | 27037 | -24882 | -3258 |
| 263.9 | 11 | 160 | 97164 | -3943 | -1026 | 42 |
| 269.7 | 22393 | 245 | 145 | -188 | -1802 | 2341 |
| 273.8 | 15 | 941 | 30399 | -5349 | -666 | 117 |
| 274.2 | 6855 | 2134 | 8184 | 4179 | 7490 | 3825 |
| 279.4 | 3299 | 2663 | 2 | -74 | -82 | 2964 |
| 283.4 | 290 | 1058 | 101 | 327 | 171 | 554 |
| 290.4 | 16224 | 131295 | 105 | 3722 | 1308 | 46154 |
| 291.0 | 10643 | 6427 | 1773 | -3375 | -4344 | 8270 |
| 291.5 | 31710 | 39732 | 564 | 4732 | 4227 | 35495 |
| 294.9 | 2330 | 2741 | 375 | 1014 | 935 | 2528 |
| 295.8 | 1517 | 845 | 44 | -193 | 258 | -1132 |
| 297.2 | 425 | 11343 | 20 | 482 | 93 | 2196 |
| 299.4 | 120044 | 27245 | 0 | 6 | 12 | 57190 |
| 302.2 | 6769 | 44868 | 11 | -708 | -275 | 17428 |
| 303.6 | 1505 | 8702 | 420 | 1913 | -795 | -3619 |
| 306.3 | 648 | 716 | 47 | 184 | -175 | -681 |
| 308.2 | 104236 | 84401 | 53 | 2107 | 2341 | 93796 |
| 308.7 | 9544 | 3129 | 53 | -408 | -712 | 5464 |
| 313.0 | 2740 | 71 | 14 | -32 | 199 | -441 |
| 314.8 | 3671 | 2798 | 1403 | -1982 | -2270 | 3205 |
| 317.2 | 22438 | 20236 | 24 | -693 | 729 | -21308 |
| 317.6 | 15063 | 8738 | 44 | -618 | 811 | -11473 |
| 318.5 | 759 | 11066 | 366 | 2013 | -527 | -2899 |
| 322.0 | 36305 | 28078 | 7 | 436 | -496 | -31927 |
| 323.8 | 6219 | 5418 | 12 | -260 | 278 | -5805 |
| 326.2 | 266 | 8017 | 89 | 845 | -154 | -1460 |
| 332.9 | 4199 | 1426 | 90 | 358 | 614 | 2447 |
| 338.8 | 2606 | 2 | 1 | 1 | 48 | 64 |
| 342.1 | 79 | 3 | 3839 | -110 | -550 | 16 |
| 351.6 | 2226 | 3914 | 600 | 1532 | 1156 | 2952 |
| 355.0 | 587 | 128 | 45 | -76 | 162 | -274 |
| 358.5 | 9003 | 1309 | 171 | -473 | -1241 | 3433 |
| 361.7 | 146 | 33 | 10313 | -579 | 1227 | -69 |
| 362.5 | 1559 | 15950 | 349 | 2359 | 737 | 4987 |
| 373.5 | 4518 | 2118 | 35 | 274 | 400 | 3093 |
| 377.9 | 150 | 1010 | 253 | 506 | 195 | 389 |
| 382.5 | 7177 | 5715 | 100 | -754 | 845 | -6404 |
| 386.4 | 8399 | 3842 | 49 | -432 | -639 | 5681 |
| 388.6 | 192 | 116 | 264 | 175 | -225 | -149 |
| 395.4 | 2 | 2 | 185 | 21 | -19 | -2 |
| 397.0 | 1756 | 409 | 38 | 125 | -260 | -848 |
| 402.0 | 2338 | 2146 | 4607 | -3144 | 3282 | -2240 |
| 402.3 | 7110 | 2305 | 3526 | 2851 | -5007 | -4048 |
| 403.5 | 1508 | 79 | 2431 | 437 | 1915 | 344 |
| 404.8 | 1973 | 296 | 91 | -164 | 424 | -765 |
| 407.7 | 14950 | 8961 | 0 | 6 | 7 | 11574 |
| 409.9 | 2769 | 276 | 1824 | 710 | 2248 | 875 |
| 413.7 | 2213 | 3787 | 70 | -514 | -393 | 2895 |
| 416.7 | 1162 | 11782 | 1 | 126 | -40 | -3701 |
| 417.6 | 5 | 0 | 517 | 7 | -52 | -1 |
| 423.5 | 1306 | 1020 | 0 | 1 | 1 | 1154 |
| 424.1 | 47 | 77 | 162 | 111 | 87 | 60 |
| 424.9 | 43 | 85 | 100 | -93 | 66 | -60 |
| 429.7 | 25 | 4 | 518 | 48 | 114 | 11 |
| 430.6 | 20 | 129 | 3327 | -654 | -259 | 51 |
| 433.0 | 428 | 50 | 43 | -46 | 135 | -146 |
| 441.2 | 35 | 80 | 595 | -218 | -143 | 53 |
| 443.4 | 2 | 139 | 7 | -30 | 4 | -17 |
| 444.5 | 73 | 37 | 962 | 189 | -266 | -52 |
| 452.1 | 45 | 587 | 2 | 30 | -8 | -162 |
| 454.2 | 29 | 16 | 788 | -113 | -152 | 22 |
| 460.5 | 93 | 646 | 59 | 195 | 74 | 245 |
| 468.9 | 412 | 1152 | 316 | 603 | 361 | 689 |
| 469.6 | 757 | 1792 | 3 | -79 | -51 | 1165 |
| 477.1 | 2869 | 7415 | 899 | 2582 | 1606 | 4612 |
| 489.7 | 32 | 480 | 19406 | 3052 | -786 | -124 |
| 501.2 | 318 | 14981 | 21715 | -18036 | 2628 | -2183 |
| 506.4 | 2148 | 8 | 0 | 2 | 26 | 128 |
| 511.2 | 12661 | 18878 | 281 | -2303 | 1886 | -15460 |
| 512.2 | 1793 | 10507 | 19 | -442 | -182 | 4341 |
| 513.0 | 9 | 2710 | 7105 | -4388 | 247 | -152 |
| 517.1 | 21722 | 4287 | 73177 | 17712 | -39869 | -9650 |
| 519.4 | 15022 | 6838 | 31670 | 14716 | 21812 | 10136 |
| 521.3 | 37285 | 16096 | 14304 | -15174 | -23094 | 24497 |
| 522.2 | 121818 | 16203 | 13956 | 15038 | 41233 | 44428 |
| 526.2 | 2157 | 198003 | 5147 | 31922 | 3331 | 20664 |
| 526.8 | 1803 | 11834 | 115481 | -36968 | -14430 | 4619 |
| 528.1 | 4170 | 250 | 160228 | 6328 | 25848 | 1021 |
| 529.2 | 152632 | 916 | 2084 | -1382 | -17836 | 11826 |
| 539.3 | 437 | 3944 | 3323 | -3620 | -1205 | 1313 |
| 540.6 | 2630 | 30074 | 339 | -3193 | 944 | -8893 |
| 542.1 | 30085 | 6130 | 3 | -141 | 313 | -13580 |
| 544.8 | 40772 | 44369 | 468 | 4559 | -4371 | -42533 |
| 549.7 | 3799 | 125 | 6735 | -918 | 5058 | -689 |
| 553.3 | 55083 | 77121 | 973 | 8664 | -7322 | -65177 |
| 556.5 | 40673 | 10109 | 235 | -1542 | -3093 | 20277 |
| 558.8 | 19874 | 89386 | 3582 | -17895 | 8438 | -42148 |
| 561.0 | 14182 | 7361 | 33 | 494 | -685 | -10218 |
| 572.7 | 3463 | 2026 | 31 | -250 | 327 | -2649 |
| 679.4 | 5 | 4 | 10099 | 207 | -231 | -5 |
| 692.3 | 1 | 7 | 23 | -13 | 5 | -3 |
| 729.9 | 61 | 65 | 39144 | -1592 | -1543 | 63 |
| 751.2 | 17 | 15 | 239 | 59 | 64 | 16 |
| 764.8 | 630 | 30 | 1582 | 218 | 998 | 137 |
| 772.3 | 156 | 271 | 254 | 263 | 199 | 206 |
| 775.6 | 25 | 29 | 5822 | 409 | -379 | -27 |
| 785.1 | 30 | 58 | 11545 | -822 | 587 | -42 |
| 793.6 | 159 | 488 | 946 | 679 | -387 | -278 |
| 800.3 | 287 | 65 | 5 | -18 | -38 | 136 |
| 817.2 | 17 | 61 | 373 | 151 | -81 | -33 |
| ε∞ | 6.443 | 6.452 | 6.389 | -0.003 | -0.004 | -0.051 |

Each line is a damped oscillator, which adds S/(ω₀² − ω² − iγω) to ε∞. A harmonic calculation gives no γ, so for drawing and tabulating the curves it is set to 3 cm⁻¹ plus 2% of ω₀, which is a setting and not a result. The peaks' heights rest on that, and their areas don't. With the complex index N = √ε, the reflectivity at normal incidence is |(N − 1)/(N + 1)|² and the absorption coefficient is 4πω Im N, with ω in cm⁻¹. Where a line is strong enough for its longitudinal frequency to lie well above it compared with the damping, the real part of the permittivity along its polarisation is negative over much of the range between the two, so light of that polarisation is strongly reflected there (a reststrahlen band), with a peak reflectivity that depends on the assumed damping. The permittivity has off-diagonal entries, which mix the polarisations, so these curves from its diagonal are approximate.

| cm⁻¹ | ε xx (real, imaginary) | ε yy (real, imaginary) | ε zz (real, imaginary) | Reflectivity along x, y, z (%) | Mean absorption (cm⁻¹) |
| --- | --- | --- | --- | --- | --- |
| 10 | 243.77, 10.28 | 296.59, 14.89 | 77.91, 0.84 | 77.4 79.3 63.4 | 33.9 |
| 20 | 421.01, 141.52 | 556.60, 231.94 | 81.75, 20.85 | 82.9 85.2 64.8 | 784 |
| 30 | 104.10, 79.29 | -17.58, 73.03 | 76.35, 2.74 | 71.8 75.3 63.2 | 1335 |
| 40 | 81.53, 91.53 | 18.65, 157.95 | 78.45, 8.72 | 71.9 78.9 63.7 | 2245 |
| 50 | 107.45, 160.13 | 173.99, 178.43 | 91.46, 22.76 | 77.6 79.2 66.3 | 2900 |
| 60 | -19.99, 32.10 | -45.24, 31.62 | 132.78, 44.82 | 73.3 85.3 71.6 | 3614 |
| 70 | 19.01, 13.89 | 15.09, 10.43 | 49.89, 40.99 | 45.4 40.6 62.5 | 1610 |
| 80 | 48.42, 8.60 | 48.60, 7.18 | -22.23, 80.94 | 56.4 56.4 76.9 | 2820 |
| 90 | 73.23, 17.25 | 75.26, 9.66 | 30.71, 13.55 | 63.1 63.1 50.6 | 1037 |
| 100 | 113.08, 32.50 | 120.30, 28.77 | 42.01, 5.63 | 69.3 69.9 53.9 | 1361 |
| 110 | 60.43, 27.97 | 95.06, 68.25 | 56.05, 7.13 | 61.8 70.3 58.6 | 2554 |
| 120 | 122.36, 36.59 | 138.52, 80.12 | 65.76, 5.03 | 70.4 73.6 61.0 | 2626 |
| 130 | 114.06, 83.09 | 54.62, 81.86 | 78.55, 10.67 | 72.6 70.1 63.8 | 4877 |
| 140 | 68.98, 129.40 | 121.03, 74.54 | 83.90, 13.59 | 75.3 72.4 64.8 | 5993 |
| 150 | 105.33, 263.47 | -92.31, 172.41 | 124.40, 26.29 | 82.2 86.4 70.2 | 14209 |
| 160 | -76.86, 118.86 | -35.71, 44.49 | 125.75, 242.76 | 85.2 79.8 81.3 | 17327 |
| 170 | -33.70, 46.44 | 32.75, 51.53 | -19.61, 36.34 | 78.9 63.8 73.1 | 11414 |
| 180 | 2.12, 63.98 | -8.61, 41.94 | 33.08, 12.86 | 69.9 68.2 51.4 | 8845 |
| 190 | 33.46, 37.19 | 68.29, 64.40 | 63.46, 13.13 | 59.6 68.1 60.9 | 5789 |
| 200 | 47.51, 58.20 | -17.70, 92.44 | 94.56, 38.35 | 65.9 77.0 67.7 | 10998 |
| 210 | -53.25, 112.66 | 1.85, 41.38 | 98.88, 23.92 | 82.6 64.0 67.4 | 13258 |
| 220 | 19.70, 53.55 | -2.81, 76.98 | 171.05, 44.34 | 64.8 73.0 74.2 | 11355 |
| 230 | -57.68, 109.41 | -37.81, 73.77 | 315.24, 254.23 | 83.1 79.7 82.9 | 23112 |
| 240 | -27.33, 123.79 | 25.59, 88.84 | -115.29, 274.11 | 80.1 71.8 88.0 | 29078 |
| 250 | -75.66, 29.14 | -88.93, 56.03 | -127.05, 128.71 | 92.3 89.8 89.2 | 32578 |
| 260 | -38.95, 13.19 | -44.93, 15.43 | -141.30, 130.46 | 90.6 91.1 90.1 | 28361 |
| 270 | -21.57, 19.19 | -18.13, 11.03 | -122.63, 44.99 | 77.3 79.9 94.1 | 23423 |
| 280 | -8.96, 13.93 | 5.69, 18.15 | -94.20, 18.20 | 63.7 48.0 96.2 | 18654 |
| 290 | 9.54, 36.79 | 6.52, 78.42 | -67.78, 9.10 | 60.0 71.8 96.9 | 21904 |
| 300 | -13.36, 64.84 | -24.91, 52.45 | -52.86, 5.45 | 73.5 75.8 97.3 | 25169 |
| 310 | -43.10, 52.28 | -46.29, 44.81 | -42.23, 3.97 | 81.5 83.1 97.2 | 27777 |
| 320 | -42.76, 31.62 | -42.80, 29.77 | -34.97, 3.12 | 84.5 85.0 97.1 | 26453 |
| 330 | -39.53, 10.96 | -40.89, 10.85 | -28.74, 2.42 | 92.1 92.5 97.0 | 25105 |
| 340 | -29.08, 5.57 | -29.22, 4.68 | -23.78, 2.88 | 93.5 94.5 95.4 | 22395 |
| 350 | -21.34, 4.24 | -21.48, 4.36 | -20.38, 2.39 | 92.3 92.1 95.2 | 20265 |
| 360 | -18.33, 5.12 | -17.34, 6.19 | -17.25, 4.03 | 88.8 86.0 90.2 | 19199 |
| 370 | -14.30, 3.45 | -16.65, 3.74 | -16.38, 2.01 | 89.1 90.4 94.5 | 18551 |
| 380 | -11.13, 4.48 | -12.99, 3.73 | -13.22, 1.44 | 81.6 86.8 94.6 | 17002 |
| 390 | -10.84, 4.20 | -11.56, 2.92 | -10.49, 1.52 | 81.9 87.6 92.2 | 16376 |
| 400 | -7.40, 5.44 | -8.09, 3.34 | -8.36, 3.05 | 68.7 78.9 81.0 | 14609 |
| 410 | -10.31, 6.05 | -7.73, 4.77 | -8.55, 2.19 | 75.4 72.0 86.0 | 15773 |
| 420 | -8.60, 2.52 | -8.63, 3.74 | -6.45, 1.44 | 84.3 78.6 86.2 | 14990 |
| 430 | -6.05, 1.53 | -6.28, 1.66 | -4.74, 1.81 | 84.3 83.9 76.3 | 13009 |
| 440 | -3.80, 1.20 | -3.86, 1.27 | -3.27, 1.41 | 78.3 77.6 71.4 | 10711 |
| 450 | -1.70, 1.16 | -1.72, 1.32 | -1.51, 1.33 | 56.7 54.0 50.0 | 7718 |
| 460 | 0.41, 1.31 | 0.37, 1.60 | 0.49, 1.42 | 11.4 13.7 11.2 | 4242 |
| 470 | 2.58, 1.81 | 2.41, 2.45 | 2.96, 1.85 | 10.1 12.9 11.1 | 3477 |
| 480 | 4.70, 2.29 | 3.76, 3.01 | 6.03, 3.09 | 16.6 16.8 21.2 | 3723 |
| 490 | 8.16, 2.90 | 7.20, 3.36 | 8.18, 6.60 | 25.0 23.8 30.6 | 4495 |
| 500 | 13.36, 5.33 | 11.26, 6.85 | 11.14, 9.12 | 34.7 34.0 36.6 | 6223 |
| 510 | 20.34, 13.61 | 14.96, 12.74 | 17.26, 15.42 | 45.8 42.6 45.7 | 10009 |
| 520 | 16.76, 36.34 | 16.52, 26.12 | 11.42, 36.41 | 58.8 53.2 59.5 | 21234 |
| 530 | -11.60, 36.19 | -9.96, 29.88 | -24.41, 40.62 | 68.6 66.4 75.4 | 34466 |
| 540 | -11.65, 20.53 | -5.76, 20.12 | -24.71, 12.04 | 66.8 59.8 84.7 | 29315 |
| 550 | -12.47, 19.81 | -7.32, 22.19 | -17.47, 5.78 | 67.8 62.3 86.8 | 28539 |
| 560 | -20.61, 15.76 | -20.43, 21.26 | -13.72, 3.25 | 78.4 75.5 89.1 | 31784 |
| 570 | -17.90, 5.89 | -19.58, 7.24 | -10.84, 1.79 | 87.0 86.3 91.4 | 28860 |
| 580 | -13.77, 2.82 | -14.60, 3.21 | -8.70, 1.18 | 90.4 90.0 92.2 | 25585 |
| 590 | -10.86, 1.65 | -11.35, 1.83 | -7.13, 0.87 | 92.0 91.7 92.4 | 23133 |
| 600 | -8.85, 1.12 | -9.18, 1.22 | -5.90, 0.68 | 92.7 92.5 92.3 | 21239 |
| 610 | -7.37, 0.83 | -7.59, 0.89 | -4.90, 0.55 | 93.0 92.8 91.9 | 19665 |
| 620 | -6.20, 0.65 | -6.37, 0.68 | -4.05, 0.47 | 93.1 93.0 91.2 | 18281 |
| 630 | -5.26, 0.52 | -5.39, 0.55 | -3.32, 0.42 | 93.0 92.9 90.0 | 17008 |
| 640 | -4.47, 0.43 | -4.57, 0.45 | -2.65, 0.38 | 92.8 92.7 88.0 | 15790 |
| 650 | -3.79, 0.37 | -3.88, 0.38 | -2.03, 0.38 | 92.4 92.4 84.0 | 14574 |
| 660 | -3.20, 0.32 | -3.27, 0.33 | -1.42, 0.43 | 91.9 91.9 74.7 | 13298 |
| 670 | -2.68, 0.28 | -2.74, 0.28 | -0.81, 0.68 | 91.2 91.3 49.0 | 11978 |
| 680 | -2.22, 0.25 | -2.27, 0.25 | -0.86, 1.19 | 90.3 90.4 38.2 | 11621 |
| 690 | -1.80, 0.22 | -1.85, 0.22 | -0.74, 0.67 | 89.0 89.2 47.1 | 10523 |
| 700 | -1.43, 0.20 | -1.47, 0.20 | -0.10, 0.55 | 87.3 87.5 23.8 | 8744 |
| 710 | -1.08, 0.18 | -1.12, 0.18 | 0.61, 0.73 | 84.7 85.1 5.0 | 7492 |
| 720 | -0.76, 0.17 | -0.80, 0.17 | 1.34, 1.56 | 80.7 81.4 8.0 | 7160 |
| 730 | -0.47, 0.16 | -0.50, 0.16 | 0.09, 3.24 | 73.7 75.0 24.4 | 8160 |
| 740 | -0.20, 0.15 | -0.23, 0.14 | -1.04, 1.51 | 60.0 63.4 38.4 | 6726 |
| 750 | 0.06, 0.14 | 0.02, 0.13 | -0.33, 0.76 | 27.2 33.3 29.3 | 3809 |
| 760 | 0.30, 0.16 | 0.27, 0.13 | 0.29, 0.66 | 8.6 10.0 9.5 | 2320 |
| 770 | 0.48, 0.16 | 0.48, 0.14 | 0.68, 0.87 | 3.5 3.4 5.4 | 2164 |
| 780 | 0.68, 0.13 | 0.68, 0.13 | 0.62, 1.19 | 1.1 1.1 8.3 | 2467 |
| 790 | 0.87, 0.12 | 0.87, 0.13 | 0.21, 0.96 | 0.2 0.3 12.4 | 2507 |
| 800 | 1.04, 0.12 | 1.03, 0.12 | 0.43, 0.46 | 0.1 0.1 5.7 | 1454 |
| 810 | 1.21, 0.10 | 1.20, 0.10 | 0.77, 0.27 | 0.3 0.3 1.0 | 825 |
| 820 | 1.38, 0.09 | 1.37, 0.09 | 1.03, 0.20 | 0.7 0.6 0.3 | 595 |
| 830 | 1.53, 0.08 | 1.52, 0.08 | 1.26, 0.15 | 1.2 1.1 0.4 | 452 |
| 840 | 1.68, 0.07 | 1.67, 0.07 | 1.46, 0.12 | 1.7 1.7 1.0 | 374 |
| 850 | 1.82, 0.07 | 1.81, 0.07 | 1.65, 0.10 | 2.2 2.2 1.6 | 324 |
| 860 | 1.96, 0.06 | 1.95, 0.06 | 1.81, 0.09 | 2.8 2.7 2.2 | 288 |
| 870 | 2.08, 0.06 | 2.08, 0.06 | 1.96, 0.08 | 3.3 3.3 2.8 | 260 |
| 880 | 2.21, 0.06 | 2.20, 0.06 | 2.10, 0.08 | 3.8 3.8 3.4 | 238 |
| 890 | 2.32, 0.05 | 2.31, 0.05 | 2.23, 0.07 | 4.3 4.3 3.9 | 220 |
| 900 | 2.43, 0.05 | 2.42, 0.05 | 2.35, 0.06 | 4.8 4.7 4.4 | 204 |
| 910 | 2.54, 0.05 | 2.53, 0.05 | 2.47, 0.06 | 5.2 5.2 4.9 | 191 |
| 920 | 2.64, 0.05 | 2.63, 0.05 | 2.57, 0.06 | 5.7 5.6 5.4 | 179 |
| 930 | 2.73, 0.04 | 2.73, 0.04 | 2.68, 0.05 | 6.1 6.0 5.8 | 169 |
| 940 | 2.83, 0.04 | 2.82, 0.04 | 2.78, 0.05 | 6.5 6.4 6.2 | 159 |
| 950 | 2.91, 0.04 | 2.91, 0.04 | 2.87, 0.05 | 6.8 6.8 6.6 | 151 |

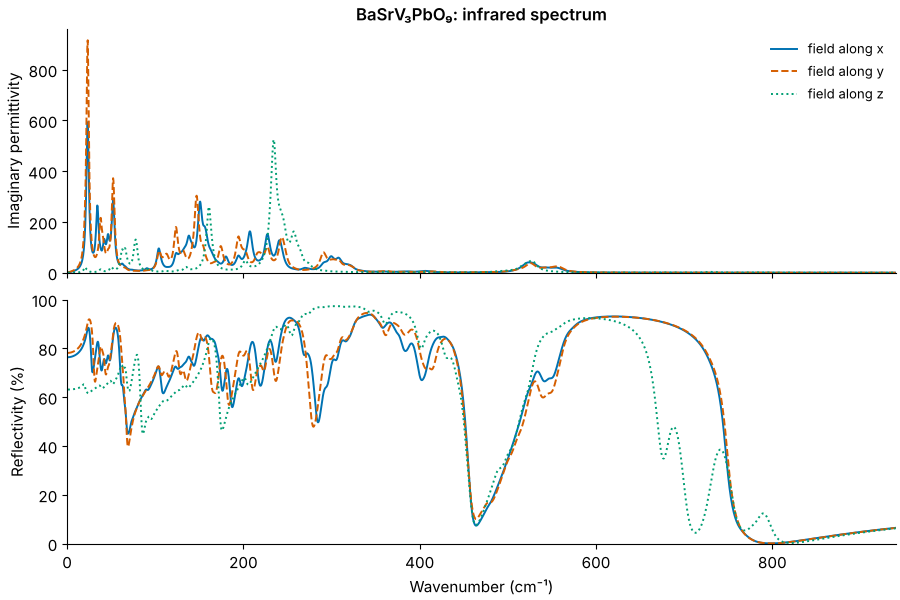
The imaginary permittivity (top) and the reflectivity at normal incidence (bottom) of ordering F1-79 (P1), for light polarised along each Cartesian axis. Each line has an assumed width of 3 cm⁻¹ plus 2% of its frequency.

Without damping, the widest bands of negative permittivity are 561–747 cm⁻¹ along x; 559–749 cm⁻¹ along y; 559–673 cm⁻¹ along z. The widest bands were found on a grid that stops at some weak modes' narrow breaks and steps over others; with no break under 0.5 cm⁻¹ ending one, the widest is 528–673 cm⁻¹ along z; only bands with an end that moves by over 3% are named, and only for this ordering.

### Error bars

The whole strength is 29502 ± 12 km/mol per formula unit. Worked out again, it changes by 11.4 with the field's response from the other k-mesh.

Further known sources of error: a numerical error that none of the above covers.
